# Growing a film: the amorphous limit and substrates: RbXeF3, polymorph S2

The nominal charges in RbXeF3 are Rb +1, Xe +2 and F -1.

Five copies of S1, of 100 atoms each, were melted in the learned potential at 1200 K, which is superheated and no melting point, and held there for 8 ps. Each liquid was relaxed as it stood, and also cooled from 900 to 240 K at 20.6 K/ps and then relaxed.

To melt it, the crystal was expanded and heated in steps. The slowest element's mean square displacement in each step, as the median of the five, and then in each held liquid over its second half:
```
1200 K  4.16 Å²
in the liquids: 8.8 10.9 6.6 8.5 9.9 Å²
```

Energies in meV/atom at 0 K. Strongest Bragg peak (S1 has 1.00; above 0.5 not counted as a glass). Share of the nominal anions bonded to another one.
```
melt  quench   E - E(S1)  V/V(S1)  Bragg peak  paired anions
   1  at once      +54.7     1.11        0.13           0.00
   2  at once      +50.1     1.10        0.19           0.00
   3  at once      +58.3     1.11        0.15           0.00
   4  at once      +46.7     1.10        0.13           0.00  not fully relaxed
   5  at once      +64.8     1.11        0.16           0.00
   1  cooled       +49.9     1.13        0.19           0.00
   2  cooled       +47.6     1.09        0.16           0.00
   3  cooled       +49.4     1.09        0.12           0.00
   4  cooled       +48.0     1.15        0.15           0.00
   5  cooled       +49.4     1.10        0.13           0.00
at once: 5 glasses, lowest +46.7, mean +54.9, standard deviation 7.1
cooled: 5 glasses, lowest +47.6, mean +48.9, standard deviation 1.0
```

The samples are small and were cooled in picoseconds, so a real amorphous film would lie lower, and the limit is an upper bound. The standard deviation is between melts, and leaves out the error of the potential. Only lattices were compared, with nothing calculated of the interface or of reactions at it. Matches in large cells often arise by chance.

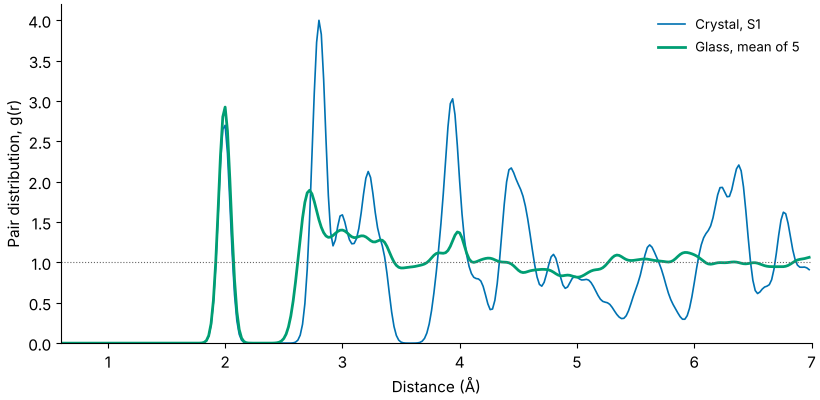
The pair distribution of all atoms in S1 and in the cooled glasses, broadened by 0.05 Å.

Each close polymorph's matches follow. Planes are indexed in the conventional cell on the first line, and a positive strain stretches the film.

```
S2: Pmmn, a b c 3.904 6.879 15.338, angles 90.0 90.0 90.0, from DFT
substrate  face        film plane  cells, film:substrate  area (Å²)  film's strains (%)
GaAs       (1 1 1)     (0 0 1)                       1:2       27.6  +2.31 +0.58
Ge         (1 1 1)     (0 0 1)                       1:2       27.7  +2.40 +0.66
MgO        (1 1 1)     (0 0 1)                       2:7       53.1  +0.30 -1.40
GaP        (0 0 1)     (0 1 0)                       1:4       59.2  +0.30 -1.50
Si         (0 0 1)     (0 1 0)                       1:4       59.1  +0.22 -1.58
CaF2       (0 0 1)     (0 1 0)                       1:4       58.6  -0.18 -1.97
substrates that match: 11 of 29, the first 6 shown
```

```
S1: C2/m, a b c 27.830 3.939 8.102, angles 90.0 105.9 90.0, from DFT
substrate  face        film plane  cells, film:substrate  area (Å²)  film's strains (%)
GaAs       (0 0 1)     (1 0 0)                       1:2       31.9  +1.43 -1.39
Ge         (0 0 1)     (1 0 0)                       1:2       32.0  +1.51 -1.30
KTaO3      (0 0 1)     (1 0 0)                       1:2       31.7  +1.10 -1.70
LiF        (0 0 1)     (1 0 0)                       1:4       31.6  +0.98 -1.82
SrTiO3     (1 1 0)     (1 0 0)                       2:3       64.4  +2.04 -1.06
GaP        (1 1 0)     (1 0 0)                       2:3       62.8  +0.70 -2.35
substrates that match: 11 of 29, the first 6 shown
```

```
S3: C2/m, a b c 26.615 3.938 8.106, angles 90.0 90.6 90.0, from DFT
substrate  face        film plane  cells, film:substrate  area (Å²)  film's strains (%)
GaAs       (0 0 1)     (1 0 0)                       1:2       31.9  +1.44 -1.44
Ge         (0 0 1)     (1 0 0)                       1:2       32.0  +1.52 -1.35
KTaO3      (0 0 1)     (1 0 0)                       1:2       31.7  +1.11 -1.75
LiF        (0 0 1)     (1 0 0)                       1:4       31.6  +0.99 -1.87
SrTiO3     (1 1 0)     (1 0 0)                       2:3       64.4  +1.99 -1.04
GaP        (1 1 0)     (1 0 0)                       2:3       62.8  +0.65 -2.34
substrates that match: 10 of 29, the first 6 shown
```

```
S5: P2_1/c, a b c 13.363 3.939 8.115, angles 90.0 90.5 90.0, from DFT
substrate  face        film plane  cells, film:substrate  area (Å²)  film's strains (%)
Ge         (0 0 1)     (1 0 0)                       1:2       32.0  +1.49 -1.46
GaAs       (0 0 1)     (1 0 0)                       1:2       31.9  +1.41 -1.54
KTaO3      (0 0 1)     (1 0 0)                       1:2       31.7  +1.08 -1.86
LiF        (0 0 1)     (1 0 0)                       1:4       31.6  +0.96 -1.98
GaP        (1 1 1)     (0 0 1)                       1:4       51.2  -0.30 -2.37
Si         (1 1 1)     (0 0 1)                       1:4       51.2  -0.38 -2.45
substrates that match: 14 of 29, the first 6 shown
```

```
S6: P1, a b c 3.951 8.087 40.658, angles 84.3 89.9 90.0, from DFT
substrate  face        film plane  cells, film:substrate  area (Å²)  film's strains (%)
Ge         (0 0 1)     (0 0 1)                       1:2       32.0  +1.18 -1.12
GaAs       (0 0 1)     (0 0 1)                       1:2       31.9  +1.10 -1.20
KTaO3      (0 0 1)     (0 0 1)                       1:2       31.7  +0.77 -1.52
LiF        (0 0 1)     (0 0 1)                       1:4       31.6  +0.65 -1.64
NaCl       (0 0 1)     (0 0 1)                       1:2       30.8  -0.66 -2.92
MgAl2O4    (0 0 1)     (0 0 1)                       2:2       65.0  +2.04 -0.28
substrates that match: 10 of 29, the first 6 shown
```

```
S7: P1, a b c 3.941 8.080 40.878, angles 85.1 87.9 89.9, from DFT
substrate  face        film plane  cells, film:substrate  area (Å²)  film's strains (%)
GaAs       (0 0 1)     (0 0 1)                       1:2       31.9  +1.37 -1.12
KTaO3      (0 0 1)     (0 0 1)                       1:2       31.7  +1.04 -1.44
Ge         (0 0 1)     (0 0 1)                       1:2       32.0  +1.45 -1.04
LiF        (0 0 1)     (0 0 1)                       1:4       31.6  +0.92 -1.56
NaCl       (0 0 1)     (0 0 1)                       1:2       30.8  -0.40 -2.84
SrTiO3     (1 1 0)     (0 0 1)                       2:3       64.4  +2.31 -1.11
substrates that match: 11 of 29, the first 6 shown
```

```
S11: P-1, a b c 4.284 5.450 9.379, angles 91.2 92.1 92.5, from DFT
substrate  face        film plane  cells, film:substrate  area (Å²)  film's strains (%)
AlN        (0 0 0 1)   (1 0 0)                       1:6       50.0  -0.05 -2.15
LaAlO3     (0 0 0 1)   (1 0 0)                       1:2       49.6  -0.43 -2.52
SrTiO3     (1 1 1)     (1 0 0)                       1:2       52.6  +2.55 +0.39
BaF2       (1 1 0)     (0 1 0)                       2:3       80.6  +2.70 -2.20
InP        (1 1 1)     (0 1 1)                       2:6       90.0  -1.03 -2.97
ZnO        (0 0 0 1)   (0 1 -1)                     2:10       90.4  -0.21 -1.50
substrates that match: 14 of 29, the first 6 shown
```

```
S8: Pmn2_1, a b c 3.953 15.896 6.849, angles 90.0 90.0 90.0, from DFT
substrate  face        film plane  cells, film:substrate  area (Å²)  film's strains (%)
GaP        (1 1 1)     (0 1 0)                       1:2       25.6  -2.72 -2.73
Si         (1 1 1)     (0 1 0)                       1:2       25.6  -2.80 -2.81
GaAs       (1 1 1)     (0 1 0)                       1:2       27.6  +1.05 +1.03
Ge         (1 1 1)     (0 1 0)                       1:2       27.7  +1.13 +1.11
MgO        (1 1 1)     (0 1 0)                       2:7       53.1  -0.94 -0.96
CdTe       (1 1 1)     (0 1 0)                       2:3       55.3  +1.05 +1.03
substrates that match: 13 of 29, the first 6 shown
```

```
S20: P1, a b c 4.294 5.472 18.867, angles 90.9 91.5 91.2, from DFT
substrate  face        film plane  cells, film:substrate  area (Å²)  film's strains (%)
BaF2       (1 1 0)     (0 1 0)                       1:3       80.6  +1.99 -2.36
Cu         (1 1 1)     (0 1 1)                      1:16       87.8  +2.85 +0.83
KCl        (0 0 1)     (0 1 2)                       1:5       97.0  +2.76 +0.14
substrates that match: 3 of 29
```

```
S37: P2_1, a b c 4.229 5.485 9.519, angles 90.0 99.5 90.0, from DFT
substrate  face        film plane  cells, film:substrate  area (Å²)  film's strains (%)
LiF        (0 0 1)     (0 0 1)                       2:6       47.5  +2.55 -0.25
SrTiO3     (1 1 1)     (1 0 0)                       1:2       52.6  +0.48 +0.28
Pt         (1 1 1)     (1 0 0)                       1:8       53.5  +1.30 +1.09
GaP        (0 0 1)     (1 0 1)                       1:4       59.2  -0.83 -1.42
Si         (0 0 1)     (1 0 1)                       1:4       59.1  -0.92 -1.51
CaF2       (0 0 1)     (1 0 1)                       1:4       58.6  -1.31 -1.90
substrates that match: 16 of 29, the first 6 shown
```

```
S49: P2_1, a b c 4.306 5.476 9.491, angles 90.0 90.7 90.0, from DFT
substrate  face        film plane  cells, film:substrate  area (Å²)  film's strains (%)
LiF        (0 0 1)     (0 0 1)                       2:6       47.5  +2.71 -2.03
SiC        (0 0 0 1)   (1 0 0)                       1:6       49.1  -2.77 -2.84
SrTiO3     (1 1 1)     (1 0 0)                       1:2       52.6  +0.64 +0.58
Pt         (1 1 1)     (1 0 0)                       1:8       53.5  +1.46 +1.39
AlN        (0 0 0 1)   (1 0 0)                       1:6       50.0  -1.91 -1.97
ZnO        (0 0 0 1)   (1 0 0)                       1:6       54.2  +2.19 +2.12
substrates that match: 16 of 29, the first 6 shown
```

```
S52: P1, a b c 4.316 10.932 14.502, angles 79.0 89.2 88.9, from DFT
substrate  face        film plane  cells, film:substrate  area (Å²)  film's strains (%)
Cu         (1 1 1)     (0 1 -1)                     1:16       87.8  +2.65 +0.39
BaF2       (0 0 1)     (0 0 1)                       2:5       95.0  +1.51 -0.77
KCl        (0 0 1)     (0 0 1)                       2:5       97.0  +2.57 +0.27
substrates that match: 3 of 29
```

Those substrates' conventional cells, in Å, as relaxed in r²SCAN+rVV10:
```
GaAs     F-43m     5.649 5.649 5.649
Ge       Fd-3m     5.654 5.654 5.654
MgO      Fm-3m     4.187 4.187 4.187
GaP      F-43m     5.439 5.439 5.439
Si       Fd-3m     5.434 5.434 5.434
CaF2     Fm-3m     5.413 5.413 5.413
KTaO3    Pm-3m     3.982 3.982 3.982
LiF      Fm-3m     3.977 3.977 3.977
SrTiO3   Pm-3m     3.897 3.897 3.897
NaCl     Fm-3m     5.551 5.551 5.551
MgAl2O4  Fd-3m     8.064 8.064 8.064
AlN      P6_3mc    3.101 3.101 4.969
LaAlO3   R-3c      5.351 5.351 13.075
BaF2     Fm-3m     6.166 6.166 6.166
InP      F-43m     5.887 5.887 5.887
ZnO      P6_3mc    3.231 3.231 5.201
CdTe     F-43m     6.523 6.523 6.523
Cu       Fm-3m     3.561 3.561 3.561
KCl      Fm-3m     6.230 6.230 6.230
Pt       Fm-3m     3.929 3.929 3.929
SiC      P6_3mc    3.074 3.074 10.063
```
